# Absorption with the atoms in motion: Ti6Sn2PbBr36, polymorph F1

The nominal charges in Ti6Sn2PbBr36 are Ti +4, Sn +4, Pb +4 and Br -1.

## Absorption with the atoms in motion, of Ti6Sn2PbBr36 in polymorph F1

Structure: F1-10 (P1), 45 atoms, which stands for 51% of the polymorph's weight at 300 K; these results are for that ordering alone

Displacing a supercell's atoms lets light drive transitions that the static crystal forbids, by momentum or by symmetry, and it shifts and smears the allowed ones. So the independent-particle spectrum of the main supercell of 45 atoms, from the calculation of the gap against temperature, is compared at rest and as displaced for 300 K. Each is VASP's, in r²SCAN+rVV10 at the held density, on a 3×3×3 mesh of 14 distinct wave vectors, with Gaussians of 0.1 eV. It is used up to 5.96 eV, within which the empty bands cover every transition. The density comes from one wave vector and the mesh need not have the crystal's symmetry, so directions that should be alike can differ a little.

### At rest

The least gap on the mesh is 1.9559 eV. VASP printed these diagonal components:

```
  frequency dependent IMAGINARY DIELECTRIC FUNCTION (independent particle, no local field effects) density-density
     E(ev)      X         Y         Z
    1.000000    0.000000    0.000000    0.000000
    1.100000    0.000000    0.000000    0.000000
    1.200000    0.000000    0.000000    0.000000
    1.300000    0.000000    0.000000    0.000000
    1.400000    0.000000    0.000000    0.000000
    1.500000    0.000000    0.000000    0.000000
    1.600000    0.000000    0.000000    0.000000
    1.700000    0.000030    0.000067    0.000010
    1.800000    0.004028    0.007938    0.001675
    1.900000    0.104169    0.153643    0.054102
    2.000000    0.558537    0.590978    0.372256
    2.100000    0.761226    0.733073    0.716917
    2.200000    0.538478    0.655866    0.725513
    2.300000    0.452901    0.583551    0.604909
    2.400000    0.421353    0.553103    0.599531
    2.500000    0.465968    0.530512    0.570243
    2.600000    0.475084    0.437518    0.435551
    2.700000    0.377452    0.338978    0.313033
    2.800000    0.306105    0.287193    0.241981
    2.900000    0.433612    0.511671    0.440869
    3.000000    1.149632    1.560704    1.496399
    3.100000    3.271206    3.140345    3.197245
    3.200000    4.931757    3.819148    3.908532
    3.300000    4.408086    4.098489    4.022731
    3.400000    3.610910    3.965435    4.011906
    3.500000    3.151107    3.573597    3.607435
    3.600000    3.045108    3.234654    3.199378
    3.700000    3.521799    3.627580    3.624682
    3.800000    4.532883    4.568661    4.730307
    3.900000    5.413575    4.986765    5.225869
    4.000000    5.198793    4.690117    4.758704
    4.100000    4.347409    4.074218    4.157061
    4.200000    3.747657    3.430170    3.599515
    4.300000    3.249855    3.127130    3.029731
    4.400000    3.288553    3.555649    2.921731
    4.500000    3.527510    3.150434    3.104643
    4.600000    3.216133    2.149140    2.495581
    4.700000    2.645083    1.794166    2.027754
    4.800000    2.202432    1.878367    1.876389
    4.900000    1.814280    1.968612    1.878216
    5.000000    1.532502    1.893250    1.874937
    5.100000    1.704056    1.947283    1.902664
    5.200000    2.081061    2.178152    2.085146
    5.300000    2.227741    2.410468    2.274189
    5.400000    2.195856    2.654032    2.470544
    5.500000    2.346608    2.593294    2.548613
    5.600000    2.638723    2.463752    2.564765
    5.700000    2.782857    2.600083    2.698408
    5.800000    2.817615    2.701197    2.872744
    5.900000    2.480249    2.397146    2.565520
```

### At 300 K, pattern 1, forward

The least gap on the mesh is 1.4309 eV. VASP printed these diagonal components:

```
  frequency dependent IMAGINARY DIELECTRIC FUNCTION (independent particle, no local field effects) density-density
     E(ev)      X         Y         Z
    1.000000    0.000000    0.000000    0.000000
    1.100000    0.000001    0.000000    0.000000
    1.200000    0.000406    0.000017    0.000056
    1.300000    0.025327    0.001437    0.004101
    1.400000    0.232965    0.023584    0.048937
    1.500000    0.393157    0.143482    0.145320
    1.600000    0.465714    0.485107    0.431035
    1.700000    0.741692    0.749120    0.833279
    1.800000    0.784831    0.856150    0.756800
    1.900000    0.625283    0.719082    0.624598
    2.000000    0.491906    0.575575    0.605665
    2.100000    0.559240    0.585292    0.565319
    2.200000    0.740092    0.653807    0.507459
    2.300000    0.715648    0.594977    0.390037
    2.400000    0.570377    0.590230    0.312168
    2.500000    0.416876    1.018781    0.347408
    2.600000    0.504184    1.318822    0.762453
    2.700000    0.906939    1.089825    1.297138
    2.800000    1.808916    1.317978    1.561032
    2.900000    2.860696    2.080358    2.105158
    3.000000    3.539678    3.041284    2.825974
    3.100000    3.922593    3.346427    3.444496
    3.200000    3.772080    3.348928    3.817689
    3.300000    3.626669    3.642186    3.979725
    3.400000    3.638849    3.701896    3.995633
    3.500000    3.643741    3.664888    3.869001
    3.600000    4.193565    3.618929    4.036171
    3.700000    4.607548    3.498969    4.200083
    3.800000    4.628403    3.480850    4.307612
    3.900000    4.461111    3.603366    4.414561
    4.000000    4.119128    3.543363    4.397084
    4.100000    4.167075    3.485468    4.324374
    4.200000    4.302632    3.757699    3.843152
    4.300000    3.886779    3.369039    3.127847
    4.400000    3.242656    2.656862    2.656041
    4.500000    2.922742    2.252642    2.495066
    4.600000    2.673225    1.899746    2.437774
    4.700000    2.268980    1.728288    2.289342
    4.800000    2.076449    1.746247    2.232967
    4.900000    1.946007    1.880970    2.316421
    5.000000    1.830807    1.958128    2.309661
    5.100000    1.824927    2.025864    2.169291
    5.200000    1.953833    2.105161    2.200858
    5.300000    2.103924    2.191796    2.309646
    5.400000    2.343445    2.399891    2.410025
    5.500000    2.801578    2.718025    2.728944
    5.600000    2.973824    2.842286    3.027185
    5.700000    3.047185    2.910896    3.081063
    5.800000    3.170046    2.802315    2.863413
    5.900000    3.470563    3.005315    2.789035
```

### At 300 K, pattern 1, reversed

The least gap on the mesh is 1.6564 eV. VASP printed these diagonal components:

```
  frequency dependent IMAGINARY DIELECTRIC FUNCTION (independent particle, no local field effects) density-density
     E(ev)      X         Y         Z
    1.000000    0.000000    0.000000    0.000000
    1.100000    0.000000    0.000000    0.000000
    1.200000    0.000000    0.000000    0.000000
    1.300000    0.000000    0.000000    0.000000
    1.400000    0.000008    0.000016    0.000009
    1.500000    0.000931    0.001611    0.000825
    1.600000    0.017732    0.035274    0.013685
    1.700000    0.107636    0.272830    0.094260
    1.800000    0.333900    0.659444    0.347721
    1.900000    0.518182    0.626097    0.713480
    2.000000    0.452415    0.493199    0.851434
    2.100000    0.365660    0.438147    0.717101
    2.200000    0.373798    0.433439    0.717189
    2.300000    0.392872    0.547709    0.774296
    2.400000    0.438886    0.648160    0.645723
    2.500000    0.498672    0.510952    0.543992
    2.600000    0.785056    0.583692    0.615201
    2.700000    1.221794    0.879231    0.988488
    2.800000    1.522802    1.534121    1.893872
    2.900000    2.276923    2.378393    2.946667
    3.000000    3.137983    2.887107    3.248763
    3.100000    3.550037    3.278447    3.230967
    3.200000    3.468613    3.419807    3.335698
    3.300000    3.497507    3.651988    3.526980
    3.400000    3.797008    4.000983    3.559957
    3.500000    3.949061    3.989646    3.655295
    3.600000    3.855927    4.035613    3.825042
    3.700000    4.079945    4.496695    3.901828
    3.800000    4.308813    4.707490    3.924422
    3.900000    4.380341    4.484189    3.912791
    4.000000    4.166453    4.288194    3.822913
    4.100000    3.807178    3.949928    3.552775
    4.200000    3.550938    3.550859    3.337418
    4.300000    3.466053    3.639054    3.190588
    4.400000    3.295503    3.323316    2.919332
    4.500000    2.738442    2.572124    2.420736
    4.600000    2.444951    2.379468    2.403269
    4.700000    2.335272    2.332717    2.627068
    4.800000    2.120743    2.179780    2.411217
    4.900000    2.052876    2.219652    2.124465
    5.000000    2.008658    2.536890    1.989008
    5.100000    1.932032    2.678845    1.976093
    5.200000    2.067107    2.682294    2.159227
    5.300000    2.318369    2.546567    2.515665
    5.400000    2.545353    2.361108    2.744387
    5.500000    2.611769    2.233417    2.667405
    5.600000    2.499932    2.250121    2.540726
    5.700000    2.641999    2.397489    2.523258
    5.800000    3.056442    2.713735    2.596088
    5.900000    3.096513    3.227769    2.716902
```

### At 300 K, pattern 2, forward

The least gap on the mesh is 1.7003 eV. VASP printed these diagonal components:

```
  frequency dependent IMAGINARY DIELECTRIC FUNCTION (independent particle, no local field effects) density-density
     E(ev)      X         Y         Z
    1.000000    0.000000    0.000000    0.000000
    1.100000    0.000000    0.000000    0.000000
    1.200000    0.000000    0.000000    0.000000
    1.300000    0.000000    0.000000    0.000000
    1.400000    0.000004    0.000003    0.000002
    1.500000    0.000937    0.000782    0.000570
    1.600000    0.036365    0.030193    0.023479
    1.700000    0.235131    0.205211    0.165976
    1.800000    0.413988    0.394028    0.321292
    1.900000    0.524665    0.453026    0.508354
    2.000000    0.485011    0.497914    0.732008
    2.100000    0.334772    0.459006    0.634025
    2.200000    0.308616    0.344591    0.433299
    2.300000    0.337042    0.340029    0.422022
    2.400000    0.356258    0.407411    0.445314
    2.500000    0.407049    0.506857    0.443229
    2.600000    0.593802    1.139157    0.598612
    2.700000    1.084890    2.068964    1.154015
    2.800000    1.708464    2.555261    2.018428
    2.900000    2.645629    3.175457    2.935281
    3.000000    3.647073    3.345412    3.070253
    3.100000    3.823729    3.237181    3.045773
    3.200000    3.378552    3.174073    3.338297
    3.300000    3.235318    3.476756    3.608500
    3.400000    3.673200    4.084770    4.007010
    3.500000    4.085485    4.195775    4.636632
    3.600000    4.392115    4.273156    5.030468
    3.700000    4.586388    4.473575    4.800530
    3.800000    4.558411    4.356237    4.588453
    3.900000    4.226220    3.852069    4.367173
    4.000000    3.989140    3.434449    4.003079
    4.100000    3.773215    3.176618    3.603690
    4.200000    3.397304    2.938327    3.250342
    4.300000    3.271204    2.972319    3.067827
    4.400000    3.451698    2.988431    2.840642
    4.500000    3.261762    2.453517    2.678687
    4.600000    2.728586    2.247865    2.573265
    4.700000    2.119236    2.188231    2.474541
    4.800000    1.777625    2.064997    2.181796
    4.900000    1.669605    1.965778    1.985700
    5.000000    1.739268    1.875220    2.048958
    5.100000    1.886720    2.030896    2.123505
    5.200000    2.024354    2.346865    2.141547
    5.300000    2.125175    2.636363    2.118317
    5.400000    2.251337    2.807344    2.139527
    5.500000    2.444239    2.779393    2.256364
    5.600000    2.483498    2.503923    2.495281
    5.700000    2.283589    2.023784    2.685799
    5.800000    2.354553    1.897311    2.814510
    5.900000    2.600465    2.361138    3.105544
```

### At 300 K, pattern 2, reversed

The least gap on the mesh is 1.6432 eV. VASP printed these diagonal components:

```
  frequency dependent IMAGINARY DIELECTRIC FUNCTION (independent particle, no local field effects) density-density
     E(ev)      X         Y         Z
    1.000000    0.000000    0.000000    0.000000
    1.100000    0.000000    0.000000    0.000000
    1.200000    0.000000    0.000000    0.000000
    1.300000    0.000002    0.000000    0.000000
    1.400000    0.000966    0.000128    0.000158
    1.500000    0.067485    0.013319    0.016097
    1.600000    0.749174    0.242816    0.261695
    1.700000    1.484959    0.940735    0.858932
    1.800000    0.964348    1.178141    1.123866
    1.900000    1.001578    0.958941    1.083451
    2.000000    1.061358    1.075821    1.057370
    2.100000    0.954745    1.046643    0.900103
    2.200000    0.796664    0.871218    0.624918
    2.300000    0.533633    0.842350    0.573562
    2.400000    0.558797    0.640026    0.513387
    2.500000    0.614607    0.557099    0.590374
    2.600000    0.823179    0.826532    0.846150
    2.700000    1.455535    1.467621    1.347860
    2.800000    2.227802    2.048365    2.290288
    2.900000    2.973395    2.327930    3.005924
    3.000000    3.237490    2.593593    3.782638
    3.100000    3.487894    3.022382    3.726360
    3.200000    3.651243    3.524078    3.526422
    3.300000    3.934968    3.817538    3.214834
    3.400000    3.971973    3.987129    3.246460
    3.500000    3.864187    4.088353    3.509431
    3.600000    3.989734    3.841113    3.671929
    3.700000    4.154124    3.869773    3.944239
    3.800000    4.166337    4.172582    4.080551
    3.900000    4.003523    4.277745    3.921701
    4.000000    3.884028    4.078898    3.561528
    4.100000    3.742682    3.809299    3.327460
    4.200000    3.576689    3.648877    3.079737
    4.300000    3.502797    3.621892    2.880567
    4.400000    3.214687    3.250834    2.933029
    4.500000    3.078704    2.710486    2.734644
    4.600000    3.016571    2.427932    2.450093
    4.700000    2.717439    2.342149    2.445803
    4.800000    2.327410    2.200626    2.346374
    4.900000    2.163835    2.092122    2.230859
    5.000000    2.165017    2.131708    2.196788
    5.100000    2.137583    2.194054    2.264747
    5.200000    2.120236    2.352428    2.211551
    5.300000    2.311658    2.608827    2.339189
    5.400000    2.576684    2.690905    2.465712
    5.500000    2.903045    2.716127    2.574419
    5.600000    3.233589    2.817809    3.032088
    5.700000    3.711554    3.136152    3.419494
    5.800000    3.925638    3.402139    3.103949
    5.900000    3.664776    3.466903    3.010066
```

### The onset and the weight

VASP's data file has the same curves more finely. Averaged over the three directions, over steps of 0.02 eV, and over each pair of arrangements, they are:

```
E (eV), at rest, pattern 1, pattern 2
1.20 0.0000 0.0001 0.0000
1.22 0.0000 0.0002 0.0000
1.24 0.0000 0.0006 0.0000
1.26 0.0000 0.0013 0.0000
1.28 0.0000 0.0027 0.0000
1.30 0.0000 0.0052 0.0000
1.32 0.0000 0.0096 0.0000
1.34 0.0000 0.0162 0.0000
1.36 0.0000 0.0254 0.0000
1.38 0.0000 0.0373 0.0001
1.40 0.0000 0.0510 0.0002
1.42 0.0000 0.0654 0.0006
1.44 0.0000 0.0793 0.0016
1.46 0.0000 0.0918 0.0037
1.48 0.0000 0.1031 0.0082
1.50 0.0000 0.1144 0.0170
1.52 0.0000 0.1279 0.0326
1.54 0.0000 0.1462 0.0583
1.56 0.0000 0.1710 0.0977
1.58 0.0000 0.2031 0.1531
1.60 0.0000 0.2417 0.2248
1.62 0.0000 0.2851 0.3103
1.64 0.0000 0.3310 0.4035
1.66 0.0000 0.3774 0.4962
1.68 0.0000 0.4228 0.5798
1.70 0.0000 0.4663 0.6472
1.72 0.0001 0.5070 0.6949
1.74 0.0003 0.5441 0.7231
1.76 0.0009 0.5765 0.7352
1.78 0.0021 0.6030 0.7365
1.80 0.0047 0.6227 0.7326
1.82 0.0100 0.6357 0.7283
1.84 0.0198 0.6426 0.7272
1.86 0.0368 0.6446 0.7312
1.88 0.0642 0.6427 0.7408
1.90 0.1050 0.6376 0.7552
1.92 0.1614 0.6298 0.7723
1.94 0.2338 0.6194 0.7896
1.96 0.3195 0.6069 0.8045
1.98 0.4131 0.5928 0.8144
2.00 0.5067 0.5784 0.8178
2.02 0.5915 0.5649 0.8133
2.04 0.6597 0.5535 0.8008
2.06 0.7067 0.5450 0.7805
2.08 0.7313 0.5401 0.7535
2.10 0.7362 0.5387 0.7214
2.12 0.7262 0.5409 0.6863
2.14 0.7073 0.5462 0.6507
2.16 0.6847 0.5538 0.6171
2.18 0.6617 0.5625 0.5877
2.20 0.6401 0.5708 0.5636
2.22 0.6199 0.5771 0.5452
2.24 0.6006 0.5802 0.5317
2.26 0.5818 0.5797 0.5219
2.28 0.5637 0.5757 0.5144
2.30 0.5473 0.5692 0.5081
2.32 0.5340 0.5613 0.5024
2.34 0.5252 0.5533 0.4972
2.36 0.5212 0.5458 0.4926
2.38 0.5215 0.5393 0.4891
2.40 0.5247 0.5344 0.4870
2.42 0.5288 0.5312 0.4866
2.44 0.5317 0.5307 0.4885
2.46 0.5320 0.5337 0.4936
2.48 0.5288 0.5418 0.5035
2.50 0.5220 0.5566 0.5205
2.52 0.5119 0.5797 0.5472
2.54 0.4991 0.6121 0.5868
2.56 0.4841 0.6541 0.6421
2.58 0.4674 0.7047 0.7149
2.60 0.4493 0.7618 0.8056
2.62 0.4301 0.8221 0.9125
2.64 0.4097 0.8827 1.0323
2.66 0.3882 0.9422 1.1608
2.68 0.3658 1.0015 1.2943
2.70 0.3432 1.0645 1.4299
2.72 0.3215 1.1370 1.5667
2.74 0.3024 1.2251 1.7053
2.76 0.2877 1.3326 1.8470
2.78 0.2794 1.4608 1.9925
2.80 0.2790 1.6073 2.1415
2.82 0.2878 1.7677 2.2920
2.84 0.3074 1.9362 2.4408
2.86 0.3404 2.1075 2.5842
2.88 0.3907 2.2769 2.7190
2.90 0.4639 2.4409 2.8432
2.92 0.5671 2.5969 2.9556
2.94 0.7077 2.7432 3.0559
2.96 0.8921 2.8785 3.1436
2.98 1.1245 3.0018 3.2181
3.00 1.4050 3.1127 3.2785
3.02 1.7290 3.2103 3.3240
3.04 2.0867 3.2944 3.3553
3.06 2.4636 3.3643 3.3743
3.08 2.8415 3.4200 3.3846
3.10 3.2005 3.4613 3.3905
3.12 3.5215 3.4894 3.3956
3.14 3.7891 3.5064 3.4023
3.16 3.9941 3.5155 3.4109
3.18 4.1347 3.5210 3.4210
3.20 4.2169 3.5274 3.4322
3.22 4.2523 3.5389 3.4448
3.24 4.2550 3.5576 3.4604
3.26 4.2379 3.5843 3.4816
3.28 4.2103 3.6174 3.5105
3.30 4.1760 3.6542 3.5486
3.32 4.1348 3.6910 3.5956
3.34 4.0840 3.7244 3.6499
3.36 4.0212 3.7515 3.7087
3.38 3.9465 3.7707 3.7691
3.40 3.8625 3.7820 3.8282
3.42 3.7740 3.7866 3.8843
3.44 3.6860 3.7872 3.9361
3.46 3.6015 3.7869 3.9832
3.48 3.5212 3.7889 4.0255
3.50 3.4442 3.7957 4.0630
3.52 3.3694 3.8090 4.0963
3.54 3.2980 3.8294 4.1257
3.56 3.2344 3.8567 4.1522
3.58 3.1860 3.8898 4.1766
3.60 3.1618 3.9278 4.1997
3.62 3.1702 3.9690 4.2222
3.64 3.2172 4.0120 4.2442
3.66 3.3050 4.0546 4.2658
3.68 3.4320 4.0948 4.2862
3.70 3.5930 4.1305 4.3046
3.72 3.7804 4.1603 4.3198
3.74 3.9851 4.1839 4.3304
3.76 4.1977 4.2020 4.3351
3.78 4.4087 4.2157 4.3320
3.80 4.6095 4.2261 4.3198
3.82 4.7917 4.2332 4.2970
3.84 4.9482 4.2364 4.2631
3.86 5.0726 4.2343 4.2189
3.88 5.1597 4.2253 4.1661
3.90 5.2061 4.2090 4.1079
3.92 5.2107 4.1858 4.0476
3.94 5.1752 4.1573 3.9880
3.96 5.1038 4.1253 3.9309
3.98 5.0033 4.0913 3.8768
4.00 4.8817 4.0562 3.8253
4.02 4.7472 4.0203 3.7754
4.04 4.6066 3.9842 3.7259
4.06 4.4654 3.9484 3.6759
4.08 4.3270 3.9138 3.6248
4.10 4.1932 3.8813 3.5721
4.12 4.0645 3.8510 3.5180
4.14 3.9408 3.8222 3.4635
4.16 3.8213 3.7930 3.4101
4.18 3.7055 3.7608 3.3600
4.20 3.5926 3.7234 3.3157
4.22 3.4830 3.6793 3.2795
4.24 3.3781 3.6286 3.2526
4.26 3.2815 3.5722 3.2350
4.28 3.1989 3.5113 3.2251
4.30 3.1373 3.4463 3.2194
4.32 3.1037 3.3760 3.2137
4.34 3.1023 3.2987 3.2032
4.36 3.1326 3.2126 3.1841
4.38 3.1878 3.1175 3.1540
4.40 3.2550 3.0155 3.1126
4.42 3.3177 2.9110 3.0617
4.44 3.3592 2.8098 3.0040
4.46 3.3664 2.7168 2.9428
4.48 3.3326 2.6357 2.8807
4.50 3.2588 2.5677 2.8198
4.52 3.1520 2.5122 2.7618
4.54 3.0237 2.4671 2.7078
4.56 2.8861 2.4302 2.6585
4.58 2.7495 2.3995 2.6141
4.60 2.6210 2.3733 2.5743
4.62 2.5040 2.3502 2.5374
4.64 2.3994 2.3290 2.5016
4.66 2.3066 2.3084 2.4646
4.68 2.2255 2.2869 2.4247
4.70 2.1565 2.2634 2.3810
4.72 2.1001 2.2374 2.3341
4.74 2.0565 2.2092 2.2856
4.76 2.0248 2.1801 2.2374
4.78 2.0024 2.1524 2.1917
4.80 1.9858 2.1282 2.1501
4.82 1.9713 2.1093 2.1135
4.84 1.9555 2.0965 2.0820
4.86 1.9365 2.0897 2.0557
4.88 1.9135 2.0881 2.0344
4.90 1.8869 2.0902 2.0183
4.92 1.8581 2.0944 2.0078
4.94 1.8293 2.0990 2.0034
4.96 1.8029 2.1029 2.0053
4.98 1.7815 2.1052 2.0133
5.00 1.7675 2.1054 2.0264
5.02 1.7629 2.1038 2.0428
5.04 1.7689 2.1013 2.0605
5.06 1.7860 2.0989 2.0775
5.08 1.8139 2.0984 2.0927
5.10 1.8519 2.1015 2.1062
5.12 1.8983 2.1094 2.1192
5.14 1.9509 2.1231 2.1335
5.16 2.0066 2.1426 2.1511
5.18 2.0622 2.1670 2.1731
5.20 2.1144 2.1948 2.1997
5.22 2.1614 2.2242 2.2299
5.24 2.2026 2.2534 2.2621
5.26 2.2389 2.2811 2.2947
5.28 2.2722 2.3069 2.3263
5.30 2.3041 2.3310 2.3565
5.32 2.3357 2.3545 2.3852
5.34 2.3665 2.3788 2.4125
5.36 2.3951 2.4053 2.4389
5.38 2.4199 2.4349 2.4642
5.40 2.4398 2.4675 2.4885
5.42 2.4550 2.5024 2.5121
5.44 2.4664 2.5377 2.5356
5.46 2.4761 2.5715 2.5596
5.48 2.4857 2.6016 2.5851
5.50 2.4962 2.6265 2.6124
5.52 2.5077 2.6458 2.6414
5.54 2.5196 2.6600 2.6714
5.56 2.5314 2.6706 2.7017
5.58 2.5431 2.6796 2.7317
5.60 2.5560 2.6891 2.7610
5.62 2.5718 2.7008 2.7891
5.64 2.5929 2.7151 2.8157
5.66 2.6206 2.7316 2.8397
5.68 2.6549 2.7492 2.8602
5.70 2.6939 2.7670 2.8765
5.72 2.7335 2.7843 2.8883
5.74 2.7688 2.8017 2.8966
5.76 2.7941 2.8204 2.9028
5.78 2.8044 2.8419 2.9088
5.80 2.7958 2.8673 2.9166
5.82 2.7664 2.8969 2.9278
5.84 2.7162 2.9306 2.9440
5.86 2.6478 2.9677 2.9666
5.88 2.5667 3.0079 2.9967
5.90 2.4814 3.0512 3.0354
5.92 2.4036 3.0984 3.0827
```

Each is summed from zero, a row standing for 0.01 eV on either side, and the table gives the photon energy by which the area reaches each value. Areas are used since the mesh leaves spikes in the curve itself.

| Area under ε₂ from zero (eV) | Reached at rest by (eV) | At 300 K, pattern 1 (eV) | At 300 K, pattern 2 (eV) | Shift (meV) |
| --- | --- | --- | --- | --- |
| 0.01 | 1.938 | 1.492 | 1.601 | −391 ± 54 |
| 0.03 | 1.995 | 1.610 | 1.658 | −361 ± 24 |
| 0.1 | 2.102 | 1.770 | 1.765 | −334 ± 3 |
| 0.3 | 2.438 | 2.102 | 2.026 | −374 ± 38 |
| 1 | 3.156 | 2.897 | 2.834 | −291 ± 31 |
| 3 | 3.691 | 3.479 | 3.432 | −235 ± 24 |

The area in each window, in eV, shows how the motion changes the absorption there.

| Window (eV) | At rest | At 300 K |
| --- | --- | --- |
| 1.0 to 1.5 | 0.0000 | 0.0057 ± 0.0052 |
| 1.5 to 2.0 | 0.0325 | 0.2553 ± 0.0228 |
| 2.0 to 2.5 | 0.3004 | 0.2854 ± 0.0087 |
| 2.5 to 3.0 | 0.2373 | 0.8390 ± 0.0716 |
| 3.0 to 3.5 | 1.8033 | 1.7897 ± 0.0020 |
| 3.5 to 4.0 | 2.0757 | 2.0674 ± 0.0237 |
| 4.0 to 4.5 | 1.8234 | 1.6967 ± 0.0421 |
| 4.5 to 5.0 | 1.1129 | 1.1342 ± 0.0174 |
| 5.0 to 5.5 | 1.0833 | 1.1458 ± 0.0007 |

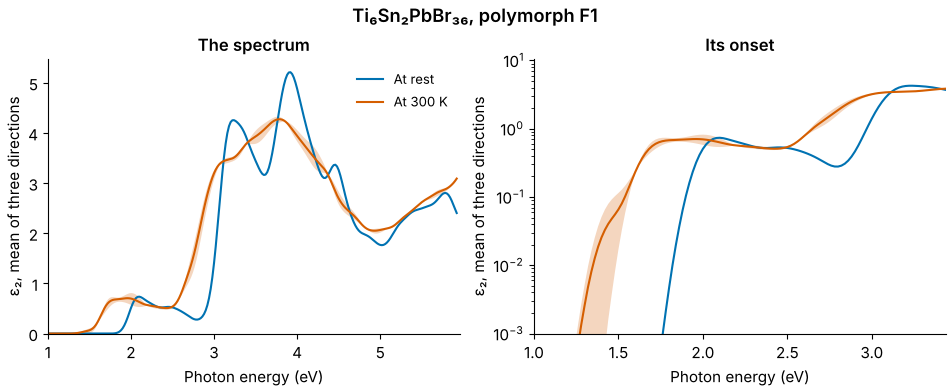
The imaginary part of the permittivity in a supercell of 45 atoms, at rest and displaced as at 300 K, on a linear and a logarithmic scale. The shading spans the two pairs of arrangements. Both curves have the same Gaussian smearing of 0.1 eV.

### Limits

The mesh's least gap at rest is 1.96 eV, against 1.95 eV at the wave vectors where the gap's shift is followed. A mesh this coarse can leave false peaks in either curve, and no finer one was tried.

The smallest areas can follow the smearing's tail and each arrangement's outermost levels, whose least gaps on the mesh are 1.43, 1.66, 1.70 and 1.64 eV. Those depend on the supercell's size, so these shifts aren't the gap's.

Electrons and holes don't interact, the gap is that of r²SCAN+rVV10, and spin–orbit coupling, thermal expansion and polar waves longer than the supercell are left out.

The bars are half the difference between two pairs of arrangements, and at least one in the last digit. They cover sampling alone, and two pairs can agree by chance.

The displacements are those of PET-MAD's harmonic phonons, and DFT's restoring work on them is 1.15 times the harmonic one.

### Wall time and hardware

VASP, r²SCAN+rVV10, self-consistent density and optical spectrum of a supercell of 45 atoms: a median of 23 min of wall time each (17 to 26 over 5 runs, to the nearest minute), on 60 virtual x86-64 CPUs of shared hosts, with one rank on each or on every other one
